# Infrared spectrum and reflectivity: Mg5Zn4O2F14, polymorph F1

The nominal charges in Mg5Zn4O2F14 are Mg +2, Zn +2, O -2 and F -1.

The state of this polymorph that was run is F1-1.

## The lines

A vibration absorbs infrared light if it moves charge. Its dipole p is the sum over the atoms of the Born charge times the mass-weighted eigenvector over the root of the mass. The modes are from r²SCAN+rVV10 and the Born charges from r²SCAN, both in our DFT code. A line's strength, averaged over directions, is 974.88 |p|² in km/mol of cells, with p in e/√amu. For the strongest, at 398 cm⁻¹ (A″), that is 974.88 × 1.10210 = 1074.4 km/mol, and the cell holds one formula unit.

| cm⁻¹ | µm | Symmetry | Strength (km/mol per formula unit) | Share of all (%) | Share along x, y, z (%) | Kinetic energy and motion |
| --- | --- | --- | --- | --- | --- | --- |
| 49.1 | 203.8 | A″ (∥ b) | 0.0003 | 0.0 | 0 100 0 | Zn 48%, F 38% |
| 49.8 | 200.8 | A′ (⊥ b) | 0.672 | 0.0 | 15 0 85 | F 42%, Zn 34%, Mg 20% |
| 58.1 | 172.1 | A″ (∥ b) | 0.728 | 0.0 | 0 100 0 | Zn 42%, F 31%, Mg 19% |
| 78.9 | 126.7 | A′ (⊥ b) | 4.97 | 0.1 | 97 0 3 | F 49%, Zn 34%, Mg 16% |
| 91.6 | 109.1 | A′ (⊥ b) | 0.245 | 0.0 | 81 0 19 | F 94% |
| 95.1 | 105.2 | A″ (∥ b) | 0.0330 | 0.0 | 0 100 0 | Zn 62%, F 25% |
| 97.9 | 102.2 | A′ (⊥ b) | 3.59 | 0.1 | 100 0 0 | F 45%, Zn 31%, Mg 20% |
| 103.5 | 96.6 | A″ (∥ b) | 0.0512 | 0.0 | 0 100 0 | Zn 48%, F 27%, Mg 18% |
| 114.2 | 87.5 | A′ (⊥ b) | 2.31 | 0.0 | 50 0 50 | F 59%, Zn 26% |
| 116.9 | 85.5 | A′ (⊥ b) | 3.61 | 0.1 | 70 0 30 | F 60%, Zn 23%, Mg 16% |
| 121.0 | 82.6 | A′ (⊥ b) | 1.05 | 0.0 | 43 0 57 | F 67%, Zn 25% |
| 122.0 | 82.0 | A″ (∥ b) | 0.0262 | 0.0 | 0 100 0 | Zn 59%, F 24% |
| 128.7 | 77.7 | A′ (⊥ b) | 2.37 | 0.0 | 86 0 14 | F 55%, Zn 36% |
| 148.7 | 67.3 | A″ (∥ b) | 3.18 | 0.0 | 0 100 0 | F 49%, Mg 37% |
| 148.7 | 67.2 | A′ (⊥ b) | 26.8 | 0.4 | 48 0 52 | F 51%, Zn 45% |
| 177.3 | 56.4 | A′ (⊥ b) | 9.37 | 0.1 | 77 0 23 | F 49%, Zn 45% |
| 178.3 | 56.1 | A″ (∥ b) | 0.257 | 0.0 | 0 100 0 | F 50%, Mg 45% |
| 188.6 | 53.0 | A′ (⊥ b) | 15.7 | 0.2 | 42 0 58 | F 51%, Zn 37% |
| 193.6 | 51.6 | A′ (⊥ b) | 17.4 | 0.2 | 44 0 56 | F 46%, Zn 41% |
| 197.5 | 50.6 | A′ (⊥ b) | 45.5 | 0.6 | 60 0 40 | F 58%, Zn 22%, Mg 19% |
| 201.5 | 49.6 | A″ (∥ b) | 0.699 | 0.0 | 0 100 0 | Mg 52%, F 47% |
| 202.5 | 49.4 | A′ (⊥ b) | 222 | 3.1 | 100 0 0 | F 66%, Zn 28% |
| 227.3 | 44.0 | A″ (∥ b) | 40.5 | 0.6 | 0 100 0 | F 88% |
| 227.7 | 43.9 | A′ (⊥ b) | 157 | 2.2 | 20 0 80 | F 62%, Zn 29% |
| 236.0 | 42.4 | A″ (∥ b) | 21.9 | 0.3 | 0 100 0 | F 97% |
| 236.3 | 42.3 | A′ (⊥ b) | 20.3 | 0.3 | 43 0 57 | F 51%, Zn 37% |
| 248.5 | 40.2 | A′ (⊥ b) | 152 | 2.1 | 65 0 35 | F 63%, Zn 21% |
| 251.2 | 39.8 | A′ (⊥ b) | 243 | 3.4 | 1 0 99 | F 66%, Mg 28% |
| 263.3 | 38.0 | A′ (⊥ b) | 161 | 2.3 | 96 0 4 | F 71%, Mg 26% |
| 267.2 | 37.4 | A′ (⊥ b) | 1.75 | 0.0 | 92 0 8 | F 61%, Zn 20%, Mg 19% |
| 268.8 | 37.2 | A′ (⊥ b) | 27.2 | 0.4 | 0 0 100 | F 68%, Zn 23% |
| 278.6 | 35.9 | A″ (∥ b) | 59.6 | 0.8 | 0 100 0 | F 89% |
| 279.5 | 35.8 | A′ (⊥ b) | 37.0 | 0.5 | 29 0 71 | F 67%, Mg 19% |
| 288.0 | 34.7 | A″ (∥ b) | 15.1 | 0.2 | 0 100 0 | F 98%; stretches Mg–F |
| 291.2 | 34.3 | A″ (∥ b) | 10.7 | 0.2 | 0 100 0 | F 95%; stretches Mg–F |
| 294.0 | 34.0 | A′ (⊥ b) | 22.5 | 0.3 | 22 0 78 | F 84% |
| 295.5 | 33.8 | A″ (∥ b) | 39.7 | 0.6 | 0 100 0 | F 96%; stretches Mg–F |
| 298.4 | 33.5 | A″ (∥ b) | 4.37 | 0.1 | 0 100 0 | F 98%; stretches Mg–F |
| 300.3 | 33.3 | A′ (⊥ b) | 27.5 | 0.4 | 3 0 97 | F 49%, Zn 34%, Mg 16% |
| 312.3 | 32.0 | A″ (∥ b) | 272 | 3.8 | 0 100 0 | F 82% |
| 319.7 | 31.3 | A″ (∥ b) | 267 | 3.8 | 0 100 0 | F 83% |
| 334.1 | 29.9 | A′ (⊥ b) | 5.05 | 0.1 | 12 0 88 | F 90% |
| 355.5 | 28.1 | A′ (⊥ b) | 80.4 | 1.1 | 34 0 66 | F 51%, Mg 44% |
| 362.8 | 27.6 | A′ (⊥ b) | 82.4 | 1.2 | 73 0 27 | F 49%, Mg 47% |
| 373.4 | 26.8 | A′ (⊥ b) | 133 | 1.9 | 89 0 11 | F 57%, Mg 36% |
| 385.5 | 25.9 | A′ (⊥ b) | 243 | 3.4 | 100 0 0 | F 61%, Mg 26% |
| 387.6 | 25.8 | A′ (⊥ b) | 89.8 | 1.3 | 93 0 7 | F 56%, Mg 34% |
| 393.9 | 25.4 | A′ (⊥ b) | 113 | 1.6 | 62 0 38 | F 56%, Mg 40%; stretches Mg–F |
| 397.6 | 25.1 | A″ (∥ b) | 1074 | 15.2 | 0 100 0 | Mg 59%, F 41%; stretches Mg–F |
| 404.5 | 24.7 | A″ (∥ b) | 1.19 | 0.0 | 0 100 0 | Mg 55%, F 45%; stretches Mg–F |
| 412.4 | 24.2 | A″ (∥ b) | 141 | 2.0 | 0 100 0 | Mg 50%, F 50%; stretches Mg–F |
| 413.0 | 24.2 | A′ (⊥ b) | 153 | 2.2 | 74 0 26 | F 47%, Mg 40% |
| 417.9 | 23.9 | A′ (⊥ b) | 247 | 3.5 | 67 0 33 | Mg 66%, F 31%; stretches Mg–F |
| 418.5 | 23.9 | A″ (∥ b) | 2.97 | 0.0 | 0 100 0 | F 53%, Mg 47%; stretches Mg–F |
| 421.2 | 23.7 | A″ (∥ b) | 34.8 | 0.5 | 0 100 0 | F 55%, Mg 45%; stretches Mg–F |
| 423.9 | 23.6 | A′ (⊥ b) | 410 | 5.8 | 28 0 72 | F 71% |
| 435.2 | 23.0 | A′ (⊥ b) | 76.5 | 1.1 | 0 0 100 | F 68%, Mg 29%; stretches Mg–F |
| 447.0 | 22.4 | A′ (⊥ b) | 18.2 | 0.3 | 39 0 61 | F 66%, Mg 33%; stretches Mg–F |
| 454.2 | 22.0 | A′ (⊥ b) | 145 | 2.0 | 1 0 99 | F 68%, Mg 32%; stretches Mg–F |
| 460.2 | 21.7 | A′ (⊥ b) | 583 | 8.2 | 1 0 99 | F 69%, Mg 30%; stretches Mg–F |
| 466.0 | 21.5 | A′ (⊥ b) | 378 | 5.3 | 97 0 3 | F 62%, Mg 22%; stretches Mg–F |
| 479.1 | 20.9 | A″ (∥ b) | 520 | 7.3 | 0 100 0 | O 83%, Zn 15%; stretches Zn–O |
| 491.5 | 20.3 | A′ (⊥ b) | 260 | 3.7 | 0 0 100 | O 80%; stretches Zn–O |
| 503.3 | 19.9 | A′ (⊥ b) | 243 | 3.4 | 95 0 5 | F 74%; stretches Mg–F |
| 521.9 | 19.2 | A″ (∥ b) | 4.48 | 0.1 | 0 100 0 | O 86%; stretches Zn–O |
| 525.2 | 19.0 | A′ (⊥ b) | 45.8 | 0.6 | 90 0 10 | F 75%; stretches Mg–F |
| 542.0 | 18.5 | A′ (⊥ b) | 20.2 | 0.3 | 99 0 1 | O 72%, F 20%; stretches Zn–O |
| 548.3 | 18.2 | A′ (⊥ b) | 5.64 | 0.1 | 100 0 0 | F 64%, Mg 25%; stretches Mg–F |
| 560.9 | 17.8 | A′ (⊥ b) | 3.76 | 0.1 | 19 0 81 | O 72%, F 19%; stretches Zn–O |
| 576.9 | 17.3 | A′ (⊥ b) | 5.29 | 0.1 | 100 0 0 | F 50%, Mg 36%; stretches Mg–F |
| 592.4 | 16.9 | A′ (⊥ b) | 12.3 | 0.2 | 100 0 0 | O 48%, F 24%, Mg 19%; stretches Zn–O and Mg–F |
| 598.5 | 16.7 | A′ (⊥ b) | 1.60 | 0.0 | 100 0 0 | F 49%, Mg 48%; stretches Mg–F |

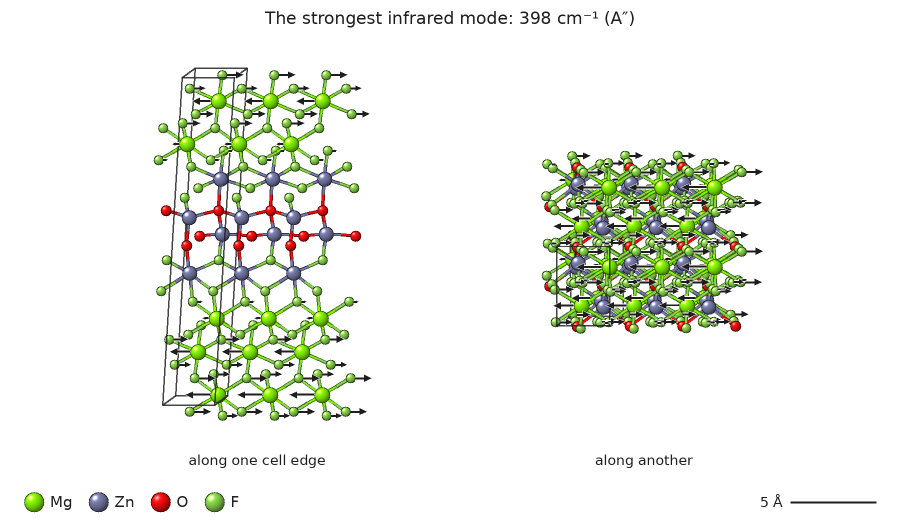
The strongest infrared mode of polymorph F1 of Mg5Zn4O2F14, at 398 cm⁻¹ (A″). Its kinetic energy and motion: Mg 59%, F 41%; stretches Mg–F. The arrows give the atoms' displacements, much enlarged and seen along two edges of the cell. Those under 15% of the largest are left out.

## The spectrum

A line's oscillator tensor is S(αβ) = 4π(e²/4πε₀) p(α) p(β)/V, with e²/4πε₀ = 14.400 eV Å and V = 279.53 Å³, times 521.47² to put it in cm⁻². With ε∞, from the permittivity's run, in the last row:

| cm⁻¹ | S xx | yy | zz | yz | xz | xy |
| --- | --- | --- | --- | --- | --- | --- |
| 49.1 | 0 | 0 | 0 | 0 | 0 | 0 |
| 49.8 | 19 | 0 | 103 | 0 | 44 | 0 |
| 58.1 | 0 | 132 | 0 | 0 | 0 | 0 |
| 78.9 | 870 | 0 | 28 | 0 | 156 | 0 |
| 91.6 | 36 | 0 | 9 | 0 | 17 | 0 |
| 95.1 | 0 | 6 | 0 | 0 | 0 | 0 |
| 97.9 | 645 | 0 | 2 | 0 | 39 | 0 |
| 103.5 | 0 | 9 | 0 | 0 | 0 | 0 |
| 114.2 | 210 | 0 | 208 | 0 | -209 | 0 |
| 116.9 | 458 | 0 | 194 | 0 | 298 | 0 |
| 121.0 | 82 | 0 | 108 | 0 | -94 | 0 |
| 122.0 | 0 | 5 | 0 | 0 | 0 | 0 |
| 128.7 | 369 | 0 | 60 | 0 | 149 | 0 |
| 148.7 | 0 | 574 | 0 | 0 | 0 | 0 |
| 148.7 | 2301 | 0 | 2534 | 0 | -2415 | 0 |
| 177.3 | 1297 | 0 | 395 | 0 | -716 | 0 |
| 178.3 | 0 | 46 | 0 | 0 | 0 | 0 |
| 188.6 | 1188 | 0 | 1645 | 0 | 1398 | 0 |
| 193.6 | 1380 | 0 | 1767 | 0 | 1562 | 0 |
| 197.5 | 4890 | 0 | 3327 | 0 | 4033 | 0 |
| 201.5 | 0 | 126 | 0 | 0 | 0 | 0 |
| 202.5 | 39981 | 0 | 129 | 0 | 2274 | 0 |
| 227.3 | 0 | 7309 | 0 | 0 | 0 | 0 |
| 227.7 | 5802 | 0 | 22546 | 0 | 11437 | 0 |
| 236.0 | 0 | 3961 | 0 | 0 | 0 | 0 |
| 236.3 | 1570 | 0 | 2096 | 0 | -1814 | 0 |
| 248.5 | 17776 | 0 | 9629 | 0 | -13083 | 0 |
| 251.2 | 559 | 0 | 43304 | 0 | -4922 | 0 |
| 263.3 | 27873 | 0 | 1263 | 0 | 5932 | 0 |
| 267.2 | 290 | 0 | 26 | 0 | -86 | 0 |
| 268.8 | 1 | 0 | 4903 | 0 | 52 | 0 |
| 278.6 | 0 | 10767 | 0 | 0 | 0 | 0 |
| 279.5 | 1952 | 0 | 4722 | 0 | -3036 | 0 |
| 288.0 | 0 | 2734 | 0 | 0 | 0 | 0 |
| 291.2 | 0 | 1941 | 0 | 0 | 0 | 0 |
| 294.0 | 912 | 0 | 3142 | 0 | -1692 | 0 |
| 295.5 | 0 | 7163 | 0 | 0 | 0 | 0 |
| 298.4 | 0 | 789 | 0 | 0 | 0 | 0 |
| 300.3 | 147 | 0 | 4817 | 0 | -842 | 0 |
| 312.3 | 0 | 49167 | 0 | 0 | 0 | 0 |
| 319.7 | 0 | 48157 | 0 | 0 | 0 | 0 |
| 334.1 | 108 | 0 | 804 | 0 | -295 | 0 |
| 355.5 | 4933 | 0 | 9592 | 0 | 6879 | 0 |
| 362.8 | 10790 | 0 | 4082 | 0 | 6637 | 0 |
| 373.4 | 21443 | 0 | 2565 | 0 | 7416 | 0 |
| 385.5 | 43801 | 0 | 82 | 0 | 1901 | 0 |
| 387.6 | 15043 | 0 | 1171 | 0 | -4198 | 0 |
| 393.9 | 12624 | 0 | 7793 | 0 | -9918 | 0 |
| 397.6 | 0 | 194005 | 0 | 0 | 0 | 0 |
| 404.5 | 0 | 214 | 0 | 0 | 0 | 0 |
| 412.4 | 0 | 25383 | 0 | 0 | 0 | 0 |
| 413.0 | 20627 | 0 | 7071 | 0 | -12077 | 0 |
| 417.9 | 29681 | 0 | 14897 | 0 | -21028 | 0 |
| 418.5 | 0 | 536 | 0 | 0 | 0 | 0 |
| 421.2 | 0 | 6282 | 0 | 0 | 0 | 0 |
| 423.9 | 20895 | 0 | 53201 | 0 | 33341 | 0 |
| 435.2 | 8 | 0 | 13807 | 0 | -328 | 0 |
| 447.0 | 1291 | 0 | 1995 | 0 | -1605 | 0 |
| 454.2 | 136 | 0 | 25965 | 0 | 1881 | 0 |
| 460.2 | 805 | 0 | 104449 | 0 | -9171 | 0 |
| 466.0 | 66451 | 0 | 1808 | 0 | -10960 | 0 |
| 479.1 | 0 | 93855 | 0 | 0 | 0 | 0 |
| 491.5 | 123 | 0 | 46832 | 0 | 2396 | 0 |
| 503.3 | 41785 | 0 | 2004 | 0 | 9152 | 0 |
| 521.9 | 0 | 809 | 0 | 0 | 0 | 0 |
| 525.2 | 7476 | 0 | 796 | 0 | 2440 | 0 |
| 542.0 | 3609 | 0 | 32 | 0 | -339 | 0 |
| 548.3 | 1014 | 0 | 4 | 0 | -62 | 0 |
| 560.9 | 128 | 0 | 550 | 0 | -266 | 0 |
| 576.9 | 955 | 0 | 0 | 0 | -13 | 0 |
| 592.4 | 2226 | 0 | 0 | 0 | 16 | 0 |
| 598.5 | 288 | 0 | 0 | 0 | 7 | 0 |
| ε∞ | 2.227 | 2.420 | 2.348 | 0.000 | 0.001 | 0.000 |

Each line is a damped oscillator, which adds S/(ω₀² − ω² − iγω) to ε∞. A harmonic calculation gives no γ, so for drawing and tabulating the curves it is set to 3 cm⁻¹ plus 2% of ω₀, which is a setting and not a result. The peaks' heights rest on that, and their areas don't. With the complex index N = √ε, the reflectivity at normal incidence is |(N − 1)/(N + 1)|² and the absorption coefficient is 4πω Im N, with ω in cm⁻¹. Where a line is strong enough for its longitudinal frequency to lie well above it compared with the damping, the real part of the permittivity along its polarisation is negative over much of the range between the two, so light of that polarisation is strongly reflected there (a reststrahlen band), with a peak reflectivity that depends on the assumed damping. The permittivity has off-diagonal entries, which mix the polarisations, so these curves from its diagonal are approximate.

| cm⁻¹ | ε xx (real, imaginary) | ε yy (real, imaginary) | ε zz (real, imaginary) | Reflectivity along x, y, z (%) | Mean absorption (cm⁻¹) |
| --- | --- | --- | --- | --- | --- |
| 8 | 6.42, 0.01 | 5.80, 0.00 | 5.83, 0.00 | 18.8 17.1 17.2 | 0.0779 |
| 16 | 6.44, 0.01 | 5.80, 0.01 | 5.84, 0.01 | 18.9 17.1 17.2 | 0.319 |
| 24 | 6.47, 0.02 | 5.82, 0.01 | 5.87, 0.01 | 19.0 17.1 17.3 | 0.756 |
| 32 | 6.52, 0.02 | 5.84, 0.01 | 5.91, 0.02 | 19.1 17.2 17.4 | 1.49 |
| 40 | 6.60, 0.03 | 5.88, 0.02 | 5.98, 0.04 | 19.3 17.3 17.6 | 3.03 |
| 48 | 6.72, 0.09 | 5.94, 0.04 | 6.17, 0.31 | 19.6 17.5 18.2 | 17.7 |
| 56 | 6.77, 0.07 | 6.13, 0.29 | 5.81, 0.07 | 19.8 18.1 17.1 | 20.5 |
| 64 | 7.00, 0.10 | 5.72, 0.08 | 5.95, 0.04 | 20.4 16.8 17.5 | 11.9 |
| 72 | 7.49, 0.30 | 5.85, 0.03 | 6.05, 0.05 | 21.6 17.2 17.8 | 21.5 |
| 80 | 5.99, 2.03 | 5.92, 0.03 | 6.09, 0.11 | 19.2 17.4 17.9 | 147 |
| 88 | 6.67, 0.32 | 5.98, 0.03 | 6.21, 0.06 | 19.5 17.6 18.3 | 29.9 |
| 96 | 7.35, 1.00 | 6.04, 0.05 | 6.33, 0.08 | 21.5 17.8 18.6 | 84.3 |
| 104 | 6.64, 0.35 | 6.10, 0.06 | 6.52, 0.10 | 19.5 17.9 19.1 | 43.7 |
| 112 | 7.41, 0.55 | 6.17, 0.05 | 6.85, 0.37 | 21.5 18.1 20.0 | 84.7 |
| 120 | 6.87, 0.68 | 6.26, 0.06 | 6.47, 0.44 | 20.2 18.4 19.0 | 115 |
| 128 | 7.41, 0.74 | 6.36, 0.07 | 6.76, 0.27 | 21.5 18.7 19.8 | 108 |
| 136 | 7.76, 0.38 | 6.51, 0.09 | 7.19, 0.27 | 22.3 19.1 20.9 | 77.8 |
| 144 | 8.86, 0.97 | 6.76, 0.25 | 8.09, 0.94 | 24.9 19.8 23.2 | 227 |
| 152 | 6.95, 1.44 | 6.27, 0.36 | 5.66, 1.44 | 20.9 18.5 17.6 | 410 |
| 160 | 8.28, 0.54 | 6.56, 0.13 | 6.71, 0.38 | 23.5 19.2 19.7 | 128 |
| 168 | 9.54, 0.66 | 6.78, 0.11 | 7.45, 0.34 | 26.2 19.8 21.5 | 135 |
| 176 | 11.00, 1.79 | 7.00, 0.15 | 8.20, 0.71 | 29.2 20.4 23.4 | 310 |
| 184 | 12.61, 2.03 | 7.20, 0.15 | 9.10, 1.09 | 31.8 20.9 25.4 | 380 |
| 192 | 16.37, 5.44 | 7.49, 0.18 | 9.09, 2.78 | 38.0 21.6 26.6 | 927 |
| 200 | 17.56, 21.75 | 7.85, 0.30 | 6.90, 2.51 | 50.4 22.5 22.0 | 2349 |
| 208 | -6.73, 8.85 | 8.28, 0.35 | 8.84, 1.16 | 60.7 23.5 24.9 | 2825 |
| 216 | 0.55, 2.58 | 9.12, 0.67 | 11.45, 1.85 | 18.0 25.3 30.0 | 1270 |
| 224 | 4.63, 3.07 | 10.47, 2.81 | 15.51, 7.60 | 18.5 28.9 38.6 | 1923 |
| 232 | 3.85, 3.09 | 7.08, 2.94 | 4.55, 7.51 | 17.2 23.0 30.9 | 2656 |
| 240 | 6.60, 3.13 | 6.24, 1.67 | 9.81, 5.22 | 22.3 19.4 30.4 | 1741 |
| 248 | 6.51, 10.37 | 7.63, 0.70 | 14.10, 18.80 | 36.8 22.1 47.7 | 4142 |
| 256 | 4.49, 5.61 | 8.78, 0.66 | -8.19, 10.66 | 25.8 24.6 63.3 | 4891 |
| 264 | -1.12, 13.35 | 10.07, 0.92 | -2.04, 4.16 | 48.8 27.3 42.4 | 5160 |
| 272 | -2.54, 3.08 | 11.99, 2.11 | -0.94, 3.16 | 49.1 30.9 32.8 | 4062 |
| 280 | -0.19, 1.94 | 10.08, 5.34 | 0.20, 3.09 | 22.3 30.9 22.9 | 3580 |
| 288 | 1.16, 0.95 | 11.35, 4.21 | 1.39, 1.62 | 4.0 31.3 8.3 | 1976 |
| 296 | 2.01, 0.86 | 11.66, 5.82 | 1.89, 2.49 | 4.8 33.3 13.1 | 2368 |
| 304 | 2.82, 0.54 | 15.64, 6.56 | 0.98, 1.67 | 6.9 38.0 9.7 | 2118 |
| 312 | 3.63, 0.46 | 13.19, 21.90 | 2.11, 0.67 | 9.9 50.2 4.4 | 3704 |
| 320 | 4.38, 0.47 | -2.56, 20.91 | 3.02, 0.50 | 12.6 56.8 7.6 | 4948 |
| 328 | 5.17, 0.54 | -4.88, 5.70 | 3.80, 0.54 | 15.3 57.5 10.6 | 3773 |
| 336 | 6.07, 0.72 | -0.15, 2.35 | 4.35, 0.74 | 18.1 23.0 12.8 | 2029 |
| 344 | 7.30, 1.07 | 2.69, 1.53 | 5.25, 0.89 | 21.4 9.3 15.8 | 1210 |
| 352 | 8.95, 2.39 | 4.85, 1.33 | 6.23, 2.39 | 25.9 15.1 20.3 | 1721 |
| 360 | 9.40, 4.64 | 6.91, 1.45 | 4.32, 2.82 | 29.1 20.8 17.2 | 2501 |
| 368 | 9.44, 5.91 | 9.30, 1.92 | 4.45, 1.73 | 30.8 26.2 14.7 | 2523 |
| 376 | 7.88, 8.70 | 12.62, 3.13 | 5.13, 1.51 | 34.1 32.3 16.2 | 3395 |
| 384 | 7.74, 14.92 | 18.12, 6.71 | 6.46, 1.54 | 43.5 40.3 19.8 | 5155 |
| 392 | -1.97, 10.38 | 25.73, 22.52 | 7.24, 2.83 | 47.2 52.5 23.1 | 8336 |
| 400 | -0.16, 5.09 | -11.92, 38.56 | 7.45, 2.46 | 32.0 69.2 23.1 | 12028 |
| 408 | 4.23, 6.12 | -12.78, 13.52 | 10.15, 3.75 | 27.2 70.3 29.2 | 9923 |
| 416 | 1.62, 11.52 | -11.25, 8.55 | 11.15, 8.73 | 42.1 72.6 36.1 | 12243 |
| 424 | -4.20, 8.88 | -8.50, 4.26 | 4.70, 14.19 | 52.7 76.2 43.6 | 14055 |
| 432 | -3.56, 3.47 | -5.47, 2.15 | 1.79, 7.72 | 56.1 76.8 33.9 | 11215 |
| 440 | -0.78, 2.12 | -3.14, 1.51 | 3.60, 5.74 | 30.9 68.8 26.1 | 7947 |
| 448 | 1.41, 2.34 | -1.26, 1.37 | 8.15, 7.86 | 12.9 44.6 32.8 | 6236 |
| 456 | 3.94, 4.02 | 0.59, 1.63 | 6.99, 18.10 | 20.5 11.8 47.5 | 7959 |
| 464 | 2.83, 11.17 | 2.87, 2.73 | -9.76, 15.81 | 40.1 14.6 64.7 | 12804 |
| 472 | -5.59, 6.54 | 5.63, 7.19 | -7.45, 5.63 | 59.3 30.2 68.4 | 13609 |
| 480 | -3.26, 2.61 | -3.83, 15.53 | -3.31, 3.94 | 58.5 55.0 52.5 | 14343 |
| 488 | -1.01, 2.07 | -8.61, 5.42 | -1.43, 7.00 | 34.5 72.7 41.4 | 13129 |
| 496 | 0.87, 3.54 | -6.04, 2.10 | -6.78, 5.88 | 21.4 79.6 65.3 | 13457 |
| 504 | -2.21, 6.83 | -4.37, 1.11 | -5.62, 2.40 | 44.4 82.5 75.5 | 14139 |
| 512 | -3.94, 2.86 | -3.30, 0.73 | -4.20, 1.21 | 62.3 83.3 80.4 | 12859 |
| 520 | -2.54, 1.81 | -2.59, 0.59 | -3.14, 0.79 | 58.6 81.8 81.1 | 11085 |
| 528 | -2.47, 1.63 | -2.13, 0.43 | -2.50, 0.60 | 60.1 83.2 80.9 | 10407 |
| 536 | -1.90, 1.02 | -1.69, 0.31 | -1.95, 0.41 | 62.9 84.0 82.1 | 9283 |
| 544 | -1.68, 0.97 | -1.33, 0.24 | -1.51, 0.32 | 60.6 83.6 81.4 | 8519 |
| 552 | -1.45, 0.58 | -1.03, 0.20 | -1.14, 0.27 | 68.9 82.5 79.1 | 7687 |
| 560 | -1.05, 0.37 | -0.78, 0.17 | -0.88, 0.27 | 71.2 80.9 74.0 | 6745 |
| 568 | -0.71, 0.30 | -0.57, 0.15 | -0.67, 0.21 | 66.6 78.4 74.5 | 5826 |
| 576 | -0.47, 0.34 | -0.38, 0.13 | -0.45, 0.16 | 54.2 74.6 72.7 | 4903 |
| 584 | -0.30, 0.32 | -0.22, 0.11 | -0.26, 0.13 | 46.0 68.2 67.2 | 3946 |
| 592 | -0.22, 0.42 | -0.07, 0.10 | -0.10, 0.12 | 35.0 54.9 55.6 | 3091 |
| 600 | -0.22, 0.27 | 0.06, 0.09 | 0.05, 0.10 | 45.2 30.4 32.4 | 2168 |
| 608 | -0.06, 0.16 | 0.18, 0.08 | 0.18, 0.09 | 42.7 15.5 16.0 | 1357 |
| 616 | 0.09, 0.11 | 0.29, 0.07 | 0.29, 0.08 | 24.6 8.8 8.8 | 788 |
| 624 | 0.22, 0.09 | 0.39, 0.07 | 0.40, 0.07 | 12.7 5.3 5.1 | 541 |
| 632 | 0.33, 0.08 | 0.48, 0.06 | 0.49, 0.07 | 7.3 3.3 3.1 | 421 |
| 640 | 0.43, 0.07 | 0.57, 0.06 | 0.58, 0.06 | 4.4 2.0 1.8 | 348 |
| 648 | 0.51, 0.06 | 0.65, 0.05 | 0.66, 0.06 | 2.8 1.2 1.1 | 297 |
| 656 | 0.59, 0.05 | 0.72, 0.05 | 0.73, 0.05 | 1.7 0.7 0.6 | 259 |
| 664 | 0.66, 0.05 | 0.78, 0.05 | 0.80, 0.05 | 1.1 0.4 0.3 | 230 |
| 672 | 0.73, 0.05 | 0.85, 0.04 | 0.87, 0.04 | 0.6 0.2 0.1 | 206 |
| 680 | 0.79, 0.04 | 0.91, 0.04 | 0.92, 0.04 | 0.4 0.1 0.1 | 187 |
| 688 | 0.84, 0.04 | 0.96, 0.04 | 0.98, 0.04 | 0.2 0.0 0.0 | 171 |
| 696 | 0.90, 0.04 | 1.01, 0.03 | 1.03, 0.04 | 0.1 0.0 0.0 | 157 |
| 704 | 0.95, 0.03 | 1.06, 0.03 | 1.08, 0.03 | 0.0 0.0 0.0 | 145 |

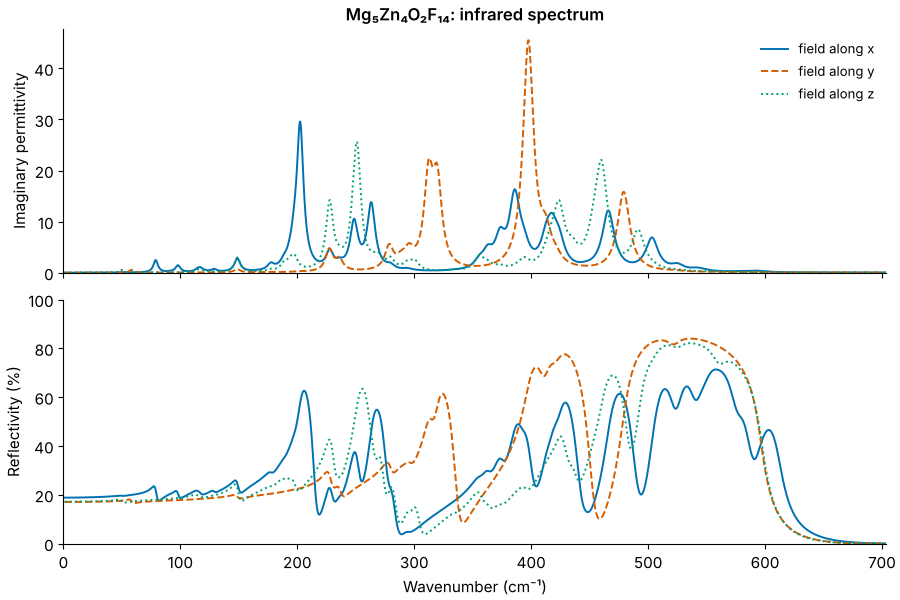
The imaginary permittivity (top) and the reflectivity at normal incidence (bottom) of polymorph F1 of Mg5Zn4O2F14, for light polarised along each Cartesian axis. Each line has an assumed width of 3 cm⁻¹ plus 2% of its frequency.

Without damping, the widest bands of negative permittivity are 549–575 cm⁻¹ along x; 522–596 cm⁻¹ along y; 504–560 cm⁻¹ along z. A weak mode's break can end a band here, so the whole band can be much wider. The widest bands were found on a grid that stops at some weak modes' narrow breaks and steps over others; with no break under 0.5 cm⁻¹ ending one, the widest is 479–596 cm⁻¹ along y; only bands with an end that moves by over 3% are named, and only for this ordering.

## Error bars

The whole strength is 7074 ± 515 km/mol per formula unit. Worked out again, it changes by 514.1 with the Born charges raised by the program's estimate of their error. With the field's response in HSE06 instead it is 7135 km/mol per formula unit, which the error bar leaves out.

The error bars are numerical, and rounded up. They leave out the functional's own error, which is usually the larger, and all effects of temperature.

## Limits

Widths are assumed. Overtones, combinations, free carriers and the shifts that a powder's grains cause are left out.
